# The vibrations of Ga2Sb5F21

The nominal charges in Ga2Sb5F21 are Ga +3, Sb +3 and F -1. These are the harmonic vibrations of its low states, in a learned interatomic potential.

## S1, at 0.0 meV/atom

Harmonic phonons, in a supercell of 56 atoms: the mean frequency is 7.99 THz and the highest 19.19 THz.
This small supercell only interpolates most wave vectors, so imaginary modes in it are weak evidence of instability. They came out at q = (0.5, 0.5, 0.5), 2.51i THz; q = (0.5, 0.5, 0), 2.49i THz; q = (0, 0.5, 0.5), 2.29i THz; q = (0, 0.5, 0), 2.10i THz.
On the mesh, 3.6% of the modes came out below 0.3i THz. Imaginary modes count as real in what follows.
The zero-point energy is 50.1 meV/atom. The vibrational free energy is 6.7 meV/atom at 300 K and -255.1 at 900 K, with entropies of 3.29 and 6.35 k per atom.

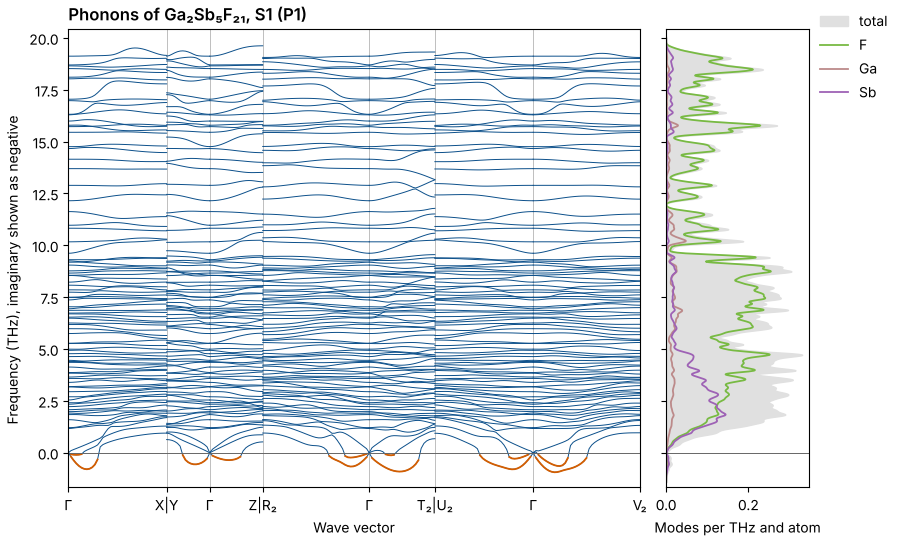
The phonon dispersion of S1, the lowest state, and its density of states by element, from finite displacements in a supercell of 448 atoms in the learned potential, with no splitting of longitudinal and transverse optical modes at Γ. A branch dips to 0.94i THz, but only where it is interpolated: at the wave vectors that the supercell holds, none is imaginary. The search's smaller supercell had given 2.51i THz at q = (0.5, 0.5, 0.5), which this one doesn't bear out. The top tenth of the frequency range, which ends near 19.6 THz, is 88% F by kinetic energy, and the lowest 15% of the modes are 49% Sb and 45% F.

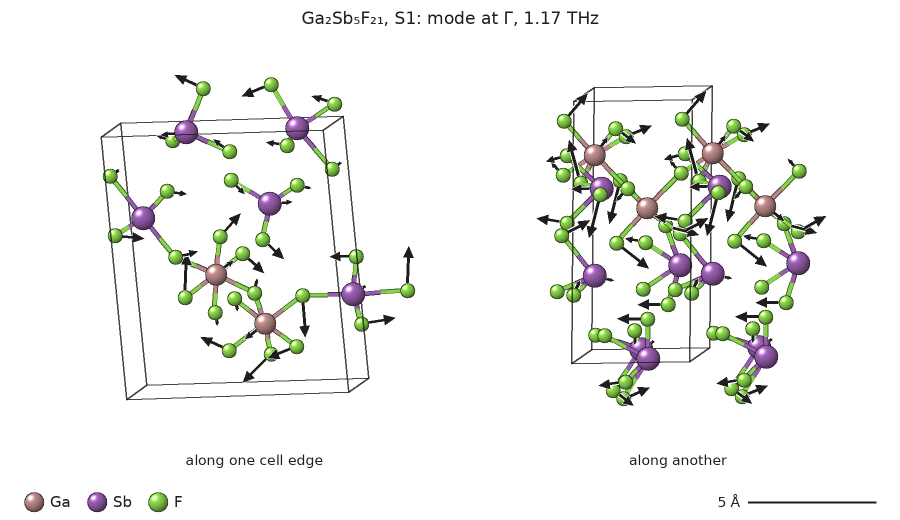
The lowest optical mode at Γ, in S1: 1.17 THz (39 cm⁻¹). By kinetic energy it is 67% F and 24% Sb. The arrows give the atoms' displacements, much enlarged and seen along two edges of the cell. Those under 15% of the largest are left out.

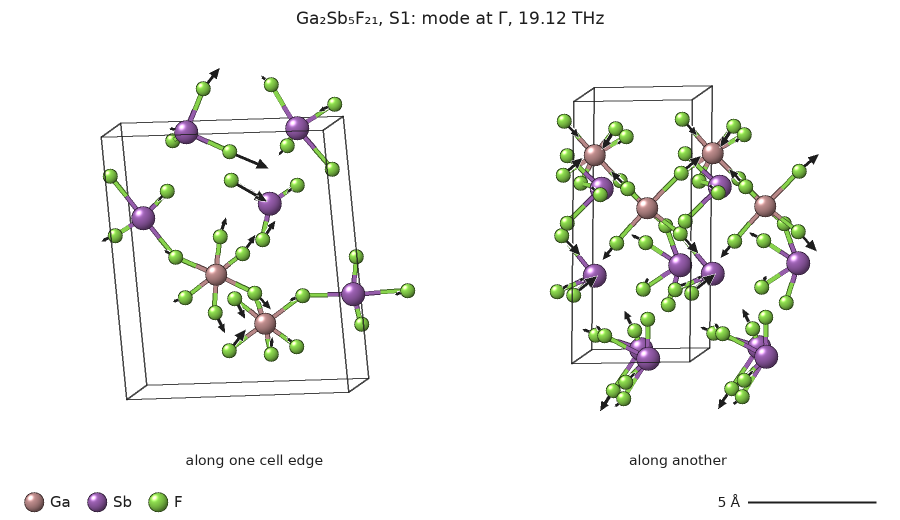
The highest mode at Γ, in S1: 19.12 THz (638 cm⁻¹). By kinetic energy it is 90% F. The arrows give the atoms' displacements, much enlarged and seen along two edges of the cell. Those under 15% of the largest are left out.

## S2, at +1.2 meV/atom

Harmonic phonons, in a supercell of 56 atoms: the mean frequency is 7.94 THz and the highest 19.57 THz.
This small supercell only interpolates most wave vectors, so imaginary modes in it are weak evidence of instability. They came out at q = (0.5, 0, 0.5), 2.25i THz; q = (0.5, 0, 0), 2.23i THz; q = (0, 0.5, 0.5), 2.16i THz; q = (0, 0.5, 0), 1.92i THz.
On the mesh, 3.4% of the modes came out below 0.3i THz. Imaginary modes count as real in what follows.
The zero-point energy is 49.7 meV/atom. The vibrational free energy is 5.5 meV/atom at 300 K and -258.5 at 900 K, with entropies of 3.33 and 6.40 k per atom.

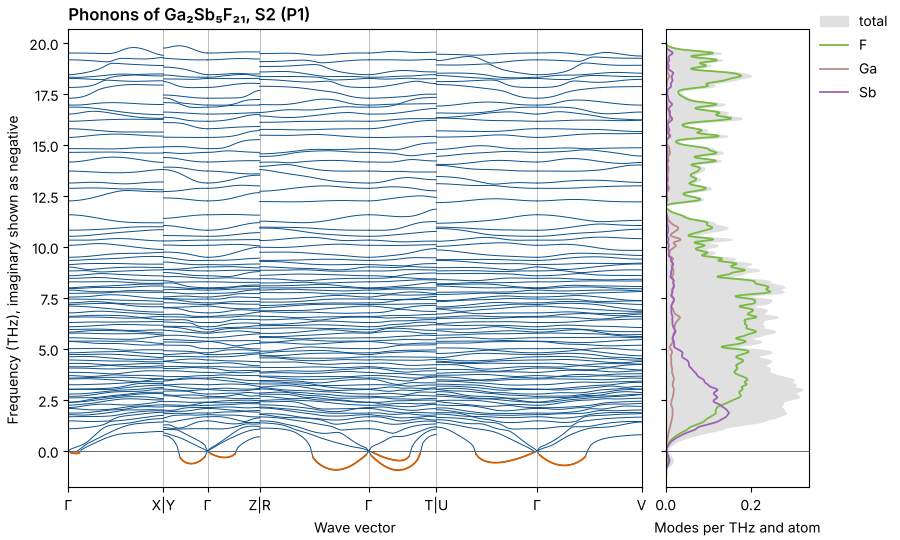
The phonon dispersion of S2, at +1.2 meV/atom, and its density of states by element, from finite displacements in a supercell of 448 atoms in the learned potential, with no splitting of longitudinal and transverse optical modes at Γ. A branch dips to 0.94i THz, but only where it is interpolated: at the wave vectors that the supercell holds, none is imaginary. The search's smaller supercell had given 2.25i THz at q = (0.5, 0, 0.5), which this one doesn't bear out. The top tenth of the frequency range, which ends near 19.8 THz, is 88% F by kinetic energy, and the lowest 15% of the modes are 50% Sb and 44% F.

## S3, at +1.7 meV/atom

Harmonic phonons, in a supercell of 56 atoms: the mean frequency is 7.94 THz and the highest 19.50 THz.
This small supercell only interpolates most wave vectors, so imaginary modes in it are weak evidence of instability. They came out at q = (0, 0.5, 0.5), 2.81i THz; q = (0, 0.5, 0), 2.75i THz; q = (0.5, 0, 0), 2.55i THz; q = (0.5, 0, 0.5), 2.54i THz.
On the mesh, 5.5% of the modes came out below 0.3i THz. Imaginary modes count as real in what follows.
The zero-point energy is 50.3 meV/atom. The vibrational free energy is 6.9 meV/atom at 300 K and -254.5 at 900 K, with entropies of 3.28 and 6.35 k per atom.

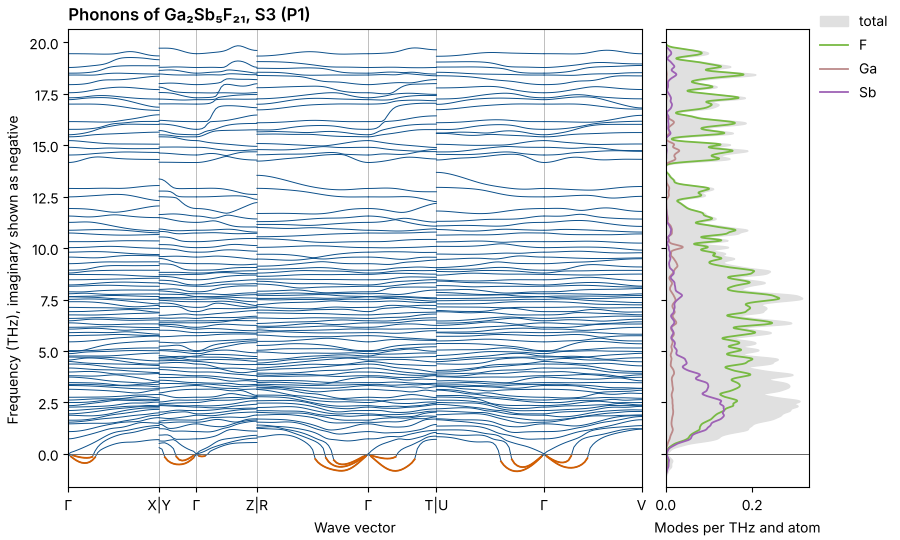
The phonon dispersion of S3, at +1.7 meV/atom, and its density of states by element, from finite displacements in a supercell of 896 atoms in the learned potential, with no splitting of longitudinal and transverse optical modes at Γ. A branch dips to 0.84i THz, but only where it is interpolated: at the wave vectors that the supercell holds, none is imaginary. The search's smaller supercell had given 2.81i THz at q = (0, 0.5, 0.5), which this one doesn't bear out. The top tenth of the frequency range, which ends near 19.8 THz, is 87% F by kinetic energy, and the lowest 15% of the modes are 48% Sb and 45% F.
